# Ideal strength: TlPPo3, polymorph S2

The nominal charges in TlPPo3 are Tl +1, P +5 and Po -2.

## Ideal strength of TlPPo3, polymorph S2

The ideal strength is the highest stress that a perfect crystal bears before it gives way. A real one fails at its flaws far sooner, but the ideal strength sets the limit, and shows which bonds go first and whether shear or tension is the easier way to fail.

The settings and the unstrained structure are those of the elastic constants: VASP with plane waves up to 600 eV and r²SCAN+rVV10, in a cell of 40 atoms with a 7×3×3 k-mesh. In this calculation the cell at rest has no gap, so every cell's levels are filled by linear tetrahedra, whether or not its distortion opens one. There is no spin polarisation or spin–orbit coupling. A load is applied in steps, each to the last one's relaxed cell. One strain is imposed, and the other five and the atoms relax until those stresses match the unstrained cell's, to forces under 10 meV/Å, or 20 after eight points. A relaxation starts from a guess in the open learned potential PET-MAD, where that stays near the start. That guess could break a bond too soon, so where the stress falls by over 3% straight after its highest, the step is done again without it. A load ends once its stress has fallen by about 2% from its highest, or after twelve steps or 1,200 core-hours, or at a step that doesn't settle. So only the first peak is found, which may be a slip or a change of structure rather than a fracture. The first pull is across the most widely spaced planes. The shear slides the most widely spaced planes along their shortest repeat, in one sense only. The cell keeps whatever symmetry the load leaves it, so a weaker way of failing that breaks that symmetry, or needs a larger cell, would be missed. The numbers of k-points and of points in the Fourier grids stay as they were, so along a stretch the k-mesh gets finer and the grids coarser.

For each point the listings have VASP's last cycle, its energy in eV and its stress, and then the largest force. The stress is in kbar, in the order xx, yy, zz, xy, yz, zx, and is positive in compression. In the tables it is multiplied by −0.1 and resolved on the load. It is the true stress, and the strain is the engineering one. Normal stresses first have the finite basis's offset taken off, which is 0.121 GPa, with tension positive, times the unstrained volume over the cell's own. The unstrained cell keeps a stress of 0.098 -0.055 -0.058 0.029 0.004 -0.025 GPa, with tension positive and in the order xx, yy, zz, yz, xz, xy. Indices are the conventional cell's, and Cartesian directions refer to the Cartesian frame of the conventional cell's vectors. The unstrained cell's last point was:

```
DAV:  14    -0.190408161039E+04    0.52387E-09   -0.37468E-09 12435   0.482E-04
   1 F= -.19040816E+04 E0= -.19040816E+04  d E =0.000000E+00
  in kB      -2.19079    -0.66088    -0.63019     0.24987    -0.29099    -0.04078
```

### The pull across (0 0 1)

In Cartesian axes the pull is along (-0.01, 0.00, 1.00). Each step adds a strain of 4% to the last cell.

Step 1:

```
point 1
DAV:  12    -0.190358967159E+04   -0.15000E-05   -0.84242E-07 13035   0.739E-03
   1 F= -.19035897E+04 E0= -.19035897E+04  d E =0.000000E+00
  in kB      -9.10548    -7.26856   -28.57876    -0.04977     1.79863    -0.42961
  largest force 383.9 meV/Å
point 2
DAV:  11    -0.190377743539E+04    0.15518E-06   -0.19867E-06 13770   0.112E-02
   1 F= -.19037774E+04 E0= -.19037774E+04  d E =0.000000E+00
  in kB      -3.42357    -0.70528   -18.42557     0.10091     0.20157    -0.03956
  largest force 186.4 meV/Å
point 3
DAV:  12    -0.190372329647E+04   -0.12553E-05   -0.13928E-06 13620   0.122E-02
   1 F= -.19037233E+04 E0= -.19037233E+04  d E =0.000000E+00
  in kB       0.62197     2.74602   -12.69072     0.31184    -0.43195    -0.08646
  largest force 389.8 meV/Å
point 4
DAV:  11    -0.190380385767E+04   -0.15686E-06   -0.45865E-06 16215   0.145E-02
   1 F= -.19038039E+04 E0= -.19038039E+04  d E =0.000000E+00
  in kB      -1.74976    -0.68556   -17.44639     0.13536     0.31643     0.04439
  largest force 55.7 meV/Å
point 5
DAV:  10    -0.190380955007E+04   -0.58948E-06   -0.42857E-06 16065   0.158E-02
   1 F= -.19038096E+04 E0= -.19038096E+04  d E =0.000000E+00
  in kB      -2.18222    -0.63064   -15.50740     0.20939    -0.36720     0.13878
  largest force 77.3 meV/Å
point 6
DAV:  10    -0.190379380256E+04    0.11032E-06   -0.59314E-06 18375   0.159E-02
   1 F= -.19037938E+04 E0= -.19037938E+04  d E =0.000000E+00
  in kB      -3.10015    -0.62905   -13.63631     0.32203    -0.95007     0.31001
  largest force 140.8 meV/Å
point 7
DAV:  10    -0.190381418641E+04    0.49557E-06   -0.20238E-06 13725   0.116E-02
   1 F= -.19038142E+04 E0= -.19038142E+04  d E =0.000000E+00
  in kB      -2.22694    -0.78098   -15.52079     0.25382    -0.30023     0.16487
  largest force 28.9 meV/Å
point 8
DAV:   9    -0.190381381360E+04   -0.24648E-06   -0.80480E-06 20970   0.199E-02
   1 F= -.19038138E+04 E0= -.19038138E+04  d E =0.000000E+00
  in kB      -1.99882    -0.49004   -15.15814     0.24378    -0.32750     0.25715
  largest force 62.9 meV/Å
point 9
DAV:  10    -0.190380844471E+04    0.48589E-07   -0.85522E-06 22785   0.182E-02
   1 F= -.19038084E+04 E0= -.19038084E+04  d E =0.000000E+00
  in kB      -1.79076    -0.45911   -14.66588     0.31813    -0.38940     0.24248
  largest force 87.2 meV/Å
point 10
DAV:  10    -0.190381610348E+04    0.38926E-06   -0.24520E-06 14520   0.133E-02
   1 F= -.19038161E+04 E0= -.19038161E+04  d E =0.000000E+00
  in kB      -2.19742    -0.55218   -15.26947     0.23803    -0.37680     0.20282
  largest force 16.0 meV/Å
point 11
DAV:   9    -0.190381644349E+04    0.26094E-06   -0.25991E-06 14475   0.134E-02
   1 F= -.19038164E+04 E0= -.19038164E+04  d E =0.000000E+00
  in kB      -2.13402    -0.67916   -15.14515     0.25620    -0.37838     0.21651
  largest force 23.6 meV/Å
point 12
DAV:   9    -0.190381605607E+04   -0.45737E-06   -0.20019E-06 13065   0.125E-02
   1 F= -.19038161E+04 E0= -.19038161E+04  d E =0.000000E+00
  in kB      -2.21184    -0.60137   -15.04837     0.26305    -0.44189     0.21698
  largest force 21.9 meV/Å
point 13
DAV:  11    -0.190381605641E+04    0.19631E-05   -0.11139E-06 13275   0.811E-03
   1 F= -.19038161E+04 E0= -.19038161E+04  d E =0.000000E+00
  in kB      -2.21002    -0.60301   -15.04903     0.26295    -0.43597     0.21508
  largest force 22.2 meV/Å
point 14
DAV:   9    -0.190381685506E+04   -0.56833E-06   -0.20169E-06 13350   0.143E-02
   1 F= -.19038169E+04 E0= -.19038169E+04  d E =0.000000E+00
  in kB      -2.00956    -0.72404   -15.29112     0.24158    -0.22033     0.16037
  largest force 29.4 meV/Å
point 15
DAV:   8    -0.190381683575E+04   -0.99035E-06   -0.46885E-06 17250   0.193E-02
   1 F= -.19038168E+04 E0= -.19038168E+04  d E =0.000000E+00
  in kB      -2.18852    -0.65352   -15.16294     0.25215    -0.38400     0.20394
  largest force 9.0 meV/Å
```

The last point's cell, positions and forces are:

```
  volume of cell :     1408.26
      direct lattice vectors                 reciprocal lattice vectors
     6.491697354  0.020908717  0.047636456     0.153881845  0.037488050  0.005495959
    -3.162038807 12.939475572  0.273776292    -0.000313871  0.077016422  0.008968716
    -0.122601951 -1.945994293 16.706409046    -0.000433633 -0.001369000  0.059694622

 POSITION                                       TOTAL-FORCE (eV/Angst)
 -----------------------------------------------------------------------------------
     -0.50237     10.87503      1.63175         0.000222     -0.001785      0.004379
      3.09579      3.48851      0.34883        -0.001390     -0.000135     -0.000355
      1.44590      4.47134      1.35935        -0.000439      0.003193     -0.003740
      1.14949     10.03429      0.49770         0.000002      0.006948     -0.005769
      2.77916     10.90652      1.64205         0.000506      0.001616      0.002448
     -0.17287      3.50392      0.27756        -0.000015     -0.000021      0.000329
      4.70049      4.63666      1.26338        -0.001308      0.001740     -0.000944
     -2.09655      9.83344      0.60524         0.001125      0.003407     -0.002966
      1.19934     -0.97804     14.42936        -0.001054     -0.000273     -0.001656
      4.24394      5.01275     15.73466        -0.001516     -0.000508      0.001829
      0.11251      0.31741     10.76110         0.001091      0.001144      0.000031
      4.25852      7.58701      2.78764         0.000293      0.000014      0.000289
      0.67641      7.22549     10.80752        -0.001014     -0.000192     -0.001073
      0.85303      7.07860      4.69843         0.000020     -0.000188     -0.000246
      0.84714      5.80143     14.07092        -0.001108      0.000522     -0.000578
      3.93963      0.70769      4.36517        -0.001050     -0.001265      0.001306
     -1.12587      3.71281      7.26772         0.000245     -0.001500     -0.000934
      2.33471      6.88576      7.83866         0.000738      0.000802     -0.000252
      1.78324      3.69696      4.14866        -0.000585     -0.001414      0.000222
      3.04623      2.08450     14.27134        -0.000209     -0.000157     -0.002073
      3.12799      3.10457     11.13983        -0.002735     -0.000668      0.000125
      2.84573      0.69298      0.90605         0.000680      0.000990     -0.000523
      2.35155     10.13230      7.69048        -0.000011     -0.001010      0.000268
      2.20927      0.47348      7.89187        -0.000017     -0.000356     -0.000831
      2.55180     10.35066      4.46020         0.001034      0.000635      0.002489
      1.06261      9.36691     14.46327         0.000295     -0.000682     -0.000015
     -2.09705      9.82637     11.34123         0.001777      0.000931      0.000308
      3.86635      5.79806     12.35430        -0.000312     -0.000061      0.000936
      2.11700      3.59339      7.32069         0.000171     -0.000758      0.000149
     -0.97608      6.86899      7.75475         0.000778     -0.001468      0.001075
      5.03247      4.06439      4.08414        -0.000409     -0.002559      0.001098
     -0.19156      2.42406     14.25348         0.000154     -0.002020      0.001869
      0.15235      3.73241     11.25531         0.002327      0.001099      0.000102
      6.08932      0.71723      0.90068         0.001029     -0.004926     -0.000960
     -0.90435     10.12263      7.71126         0.000697      0.000191      0.001703
      5.46050      0.41400      7.61537         0.000487     -0.001285      0.001177
     -0.69812     10.39443      4.49703         0.000160     -0.000754      0.000516
     -2.18652      8.65864     14.24265         0.000014      0.000688      0.000155
      1.11797     10.58593     11.62103        -0.001105     -0.000419     -0.002198
      1.26184      7.27346      0.93373         0.000431      0.000483      0.002309
 -----------------------------------------------------------------------------------
    total drift:                                0.000653      0.005769     -0.006868
```

The table follows the longest of each kind of bond that the unstrained crystal has, which are the contacts within 1.2 times an atom's nearest distance and under 1 Å longer than the sum of the covalent radii, or else under 1.1 times that sum, counting only a cation's distances to anions. Together, the steps are:

| strain (%) | stress (GPa) | energy (meV/atom) | volume (Å³/atom) | space group | longest P–Po (Å) | longest Tl–Po (Å) |
| --- | --- | --- | --- | --- | --- | --- |
| 0.00 | -0.058 | 0.00 | 34.184 | P1 | 3.031 | 3.836 |
| 4.00 | 1.399 | 6.62 | 35.206 | P1 | 3.165 | 4.090 |

In the relaxed steps the other five stresses stay within 0.013 GPa of the unstrained cell's. The first step's rise in stress over its strain is 36.4 GPa, where the elastic tensor, calculated separately, gives 47.3 for a very small one. The work of a step is the mean of stress times volume at its two ends, times its logarithmic strain, summed over the components. Up to step 1 that comes to 6.1 meV per atom, against a rise in energy of 6.6.

The stress was at its highest in the last relaxed step, and the next step did not finish, so that stress, 1.40 GPa at a strain of 4.0%, is only a lower bound on this path's strength.

### The shear on (0 0 1) along [−1 0 0]

In Cartesian axes the plane's normal is (0.01, 0.00, -1.00), and the side that it faces slides along (1.00, 0.01, 0.01). Each step adds a strain of 5.3% to the last cell.

Step 1:

```
point 1
DAV:  11    -0.190393985613E+04    0.87723E-06   -0.10494E-06 13260   0.951E-03
   1 F= -.19039399E+04 E0= -.19039399E+04  d E =0.000000E+00
  in kB      -2.80031    -0.31364     0.90310     3.34043     0.27764     6.16589
  largest force 729.6 meV/Å
point 2
DAV:  11    -0.190403243496E+04    0.30074E-06   -0.15800E-06 13425   0.951E-03
   1 F= -.19040324E+04 E0= -.19040324E+04  d E =0.000000E+00
  in kB      -1.26680    -0.56752    -0.49272    -0.07003     0.07995     1.66517
  largest force 107.5 meV/Å
point 3
DAV:  10    -0.190403131852E+04   -0.59526E-06   -0.23553E-06 14475   0.146E-02
   1 F= -.19040313E+04 E0= -.19040313E+04  d E =0.000000E+00
  in kB      -2.64384    -0.81802    -0.13670    -0.01961    -0.57071     1.66974
  largest force 96.3 meV/Å
point 4
DAV:  10    -0.190403805597E+04    0.66268E-06   -0.14760E-06 13470   0.945E-03
   1 F= -.19040381E+04 E0= -.19040381E+04  d E =0.000000E+00
  in kB      -2.41240    -0.79695    -1.01355     0.47166    -0.46340     1.90569
  largest force 98.7 meV/Å
point 5
DAV:   9    -0.190404028008E+04    0.31953E-06   -0.12925E-05 29100   0.208E-02
   1 F= -.19040403E+04 E0= -.19040403E+04  d E =0.000000E+00
  in kB      -2.21114    -0.68053    -0.81573     0.53389    -0.21918     1.80864
  largest force 88.2 meV/Å
point 6
DAV:   8    -0.190404553402E+04   -0.17368E-05   -0.18410E-05 29595   0.320E-02
   1 F= -.19040455E+04 E0= -.19040455E+04  d E =0.000000E+00
  in kB      -2.21445    -0.91407    -0.61709     0.29366    -0.25761     1.56521
  largest force 43.7 meV/Å
point 7
DAV:   9    -0.190404536384E+04   -0.26765E-06   -0.22763E-06 13620   0.124E-02
   1 F= -.19040454E+04 E0= -.19040454E+04  d E =0.000000E+00
  in kB      -2.04207    -0.70133    -0.49205     0.15008    -0.30168     1.51892
  largest force 49.0 meV/Å
point 8
DAV:   8    -0.190404714905E+04   -0.34088E-06   -0.18248E-06 13830   0.127E-02
   1 F= -.19040471E+04 E0= -.19040471E+04  d E =0.000000E+00
  in kB      -2.26236    -0.55726    -0.58183     0.29610    -0.31409     1.57075
  largest force 15.2 meV/Å
point 9
DAV:   7    -0.190404727696E+04   -0.55126E-06   -0.85863E-06 21630   0.241E-02
   1 F= -.19040473E+04 E0= -.19040473E+04  d E =0.000000E+00
  in kB      -2.20489    -0.71921    -0.60614     0.28577    -0.25393     1.55536
  largest force 16.6 meV/Å
```

The last point's cell, positions and forces are:

```
  volume of cell :     1369.02
      direct lattice vectors                 reciprocal lattice vectors
     6.518055626  0.015594720  0.093711616     0.153138373  0.037438842  0.013357155
    -3.182131581 13.010268571  0.016250781    -0.000338426  0.076766144  0.010764241
    -0.852047494 -2.262910301 16.111357846    -0.000890387 -0.000295193  0.061979466

 POSITION                                       TOTAL-FORCE (eV/Angst)
 -----------------------------------------------------------------------------------
     -0.51432     10.91442      1.38589         0.006235      0.001127      0.001050
      2.99451      3.44170      0.19026        -0.003533      0.004548     -0.005795
      1.33251      4.44843      1.16451         0.006086      0.000633      0.000297
      1.14845     10.01825      0.30654        -0.006033     -0.000099     -0.000048
      2.76950     10.91584      1.44788         0.004351      0.004931     -0.006107
     -0.28320      3.44459      0.10715        -0.005625      0.002369     -0.006168
      4.60243      4.57646      1.10908         0.004318     -0.000019     -0.000221
     -2.11481      9.82715      0.39964        -0.005513      0.003690     -0.006622
      0.29464     -1.27311     13.77579        -0.003904      0.002417      0.003527
      3.56935      4.65837     15.08904        -0.000890     -0.000357      0.001698
     -0.05299      0.16769     10.40229        -0.003401      0.000370      0.000997
      4.18145      7.53567      2.69742         0.000074     -0.000214     -0.000872
      0.14387      7.17620     10.40069         0.002173     -0.003096      0.000381
      0.72858      7.04477      4.40145         0.001012      0.000029     -0.001168
      0.23294      5.52308     13.44274        -0.002451     -0.001970     -0.000518
      3.75789      0.65876      4.21119         0.000048      0.000231      0.001023
     -1.40227      3.65410      7.02382         0.000816      0.004908      0.001242
      2.03565      6.86931      7.56496        -0.000080      0.005094      0.000222
      1.59315      3.66502      3.92588        -0.000507     -0.000959      0.003107
      2.31089      1.78846     13.54958        -0.000657     -0.000452      0.008619
      2.55591      2.97036     10.54129         0.000272      0.007394     -0.001541
      2.79382      0.64254      0.78750         0.000712     -0.007032      0.002397
      2.08024     10.08138      7.37082        -0.000125      0.000607     -0.003249
      1.91289      0.38247      7.48433         0.001963      0.007119     -0.004789
      2.42363     10.31165      4.23094        -0.001293     -0.000563      0.004418
      0.49146      9.06718     13.80355         0.009303      0.000922      0.007749
     -2.60378      9.71394     10.75536         0.005619      0.001453     -0.001679
      3.32790      5.62877     11.80626        -0.011378     -0.011302     -0.004404
      1.85167      3.53539      7.04608         0.000218     -0.009319     -0.000625
     -1.30187      6.82200      7.29970         0.000276     -0.005145      0.000955
      4.86078      3.99069      3.93025        -0.001109     -0.000385     -0.001612
     -0.94129      2.13725     13.53567         0.000713     -0.002736      0.000712
     -0.42547      3.61225     10.62921         0.005947      0.000067      0.002019
      6.05812      0.63543      0.93996         0.000899      0.003774     -0.000213
     -1.17929     10.10135      7.34127         0.000523     -0.001156     -0.000135
      5.18110      0.32288      7.42592        -0.000251     -0.004406      0.000176
     -0.83828     10.39256      4.20629         0.001311     -0.000256     -0.000693
     -2.77798      8.40919     13.66474        -0.001820     -0.000676      0.008259
      0.86693     10.52117     11.07574        -0.003260      0.003391     -0.002915
      1.22241      7.22983      0.78736        -0.001040     -0.004932      0.000527
 -----------------------------------------------------------------------------------
    total drift:                               -0.002508      0.005348      0.002058
```

Step 2:

```
point 1
DAV:  11    -0.190382869259E+04    0.44209E-07   -0.16002E-06 13365   0.111E-02
   1 F= -.19038287E+04 E0= -.19038287E+04  d E =0.000000E+00
  in kB      -2.85348    -0.67212    -0.11417     3.28826     0.73662     8.00353
  largest force 735.6 meV/Å
point 2
DAV:  11    -0.190392451376E+04    0.63454E-06   -0.21342E-06 13485   0.103E-02
   1 F= -.19039245E+04 E0= -.19039245E+04  d E =0.000000E+00
  in kB      -1.34079    -0.43504     0.03473    -0.05048    -0.09551     3.27021
  largest force 105.9 meV/Å
point 3
DAV:   9    -0.190392072014E+04    0.14159E-05   -0.18919E-05 31095   0.244E-02
   1 F= -.19039207E+04 E0= -.19039207E+04  d E =0.000000E+00
  in kB      -2.15533    -0.61677    -0.46238    -0.24330    -0.22769     3.21621
  largest force 113.4 meV/Å
point 4
DAV:   9    -0.190393086337E+04    0.15333E-05   -0.10519E-05 27930   0.172E-02
   1 F= -.19039309E+04 E0= -.19039309E+04  d E =0.000000E+00
  in kB      -2.58735    -0.70813    -0.68789     0.33971    -0.28287     3.63893
  largest force 42.4 meV/Å
point 5
DAV:   8    -0.190393361521E+04    0.68282E-06   -0.75096E-06 21630   0.194E-02
   1 F= -.19039336E+04 E0= -.19039336E+04  d E =0.000000E+00
  in kB      -2.30827    -0.87121    -0.68957     0.27854    -0.27286     3.47728
  largest force 26.5 meV/Å
point 6
DAV:   9    -0.190393427536E+04    0.11371E-05   -0.23145E-06 13905   0.122E-02
   1 F= -.19039343E+04 E0= -.19039343E+04  d E =0.000000E+00
  in kB      -2.17446    -0.64879    -0.52677     0.19861    -0.26340     3.15714
  largest force 35.2 meV/Å
point 7
DAV:   8    -0.190393459295E+04    0.84881E-07   -0.11445E-05 26550   0.188E-02
   1 F= -.19039346E+04 E0= -.19039346E+04  d E =0.000000E+00
  in kB      -2.47724    -0.49149    -0.32714     0.16163    -0.34318     3.11766
  largest force 23.2 meV/Å
point 8
DAV:   8    -0.190393546302E+04    0.18488E-05   -0.30470E-06 14220   0.139E-02
   1 F= -.19039355E+04 E0= -.19039355E+04  d E =0.000000E+00
  in kB      -2.19618    -0.66999    -0.66320     0.26035    -0.25600     3.22223
  largest force 29.1 meV/Å
point 9
DAV:   8    -0.190393588648E+04   -0.12836E-05   -0.27063E-06 15000   0.135E-02
   1 F= -.19039359E+04 E0= -.19039359E+04  d E =0.000000E+00
  in kB      -2.35191    -0.69314    -0.60430     0.26343    -0.28427     3.13238
  largest force 16.2 meV/Å
```

The last point's cell, positions and forces are:

```
  volume of cell :     1370.94
      direct lattice vectors                 reciprocal lattice vectors
     6.522132959  0.007380333  0.093646029     0.152975368  0.037541603  0.021327552
    -3.203119137 13.005250979  0.082539260    -0.000235779  0.076768126  0.010371084
    -1.710832268 -2.181913431 16.111915732    -0.000887919 -0.000611473  0.061888776

 POSITION                                       TOTAL-FORCE (eV/Angst)
 -----------------------------------------------------------------------------------
     -0.54928     10.89883      1.45073         0.001887     -0.006974     -0.000215
      2.96572      3.43637      0.21233        -0.007662     -0.002897      0.003871
      1.30371      4.45869      1.17269         0.005164     -0.003189      0.001110
      1.11286     10.03073      0.34041        -0.003690      0.000878      0.001718
      2.73267     10.90346      1.50687         0.005643     -0.003723     -0.003349
     -0.31287      3.45244      0.11752        -0.004409      0.005143     -0.002792
      4.57750      4.57287      1.12353         0.006231     -0.004554      0.000920
     -2.15438      9.83266      0.44282        -0.003991     -0.002115      0.007060
     -0.69194     -1.19640     13.80370        -0.001855      0.002251     -0.000976
      2.73025      4.73166     15.14474        -0.000361      0.000747      0.000475
     -0.47874      0.20693     10.44819        -0.001045      0.005448     -0.000854
      4.04472      7.51450      2.76203         0.001830      0.001725     -0.001060
     -0.45871      7.24601     10.40105        -0.002727     -0.000949      0.001285
      0.54957      7.05253      4.42123         0.001214      0.000645      0.000249
     -0.57615      5.59391     13.46295        -0.000509     -0.002254     -0.001043
      3.45175      0.68216      4.24381         0.001645     -0.001268     -0.000315
     -1.68308      3.65980      7.03762        -0.000004     -0.002280     -0.002408
      1.64329      6.87102      7.64332         0.000640     -0.000868     -0.000040
      1.45258      3.68516      3.93895         0.000476     -0.000893     -0.001157
      1.47107      1.87783     13.59553        -0.004100      0.000403     -0.006395
      1.80926      3.09815     10.60363         0.010484     -0.000745      0.006097
      2.78077      0.61458      0.78507        -0.001945      0.012926     -0.002304
      1.77407     10.07542      7.40383         0.000835     -0.001078     -0.004164
      1.60474      0.38715      7.52964        -0.000367     -0.002885      0.001794
      2.23276     10.29348      4.28418         0.001539     -0.000629      0.002559
     -0.27007      9.13633     13.83893         0.005498      0.003907     -0.001157
     -3.21206      9.76867     10.82046        -0.011910     -0.002098      0.001054
      2.57835      5.74737     11.88953        -0.002304      0.002986      0.002972
      1.56887      3.53672      7.08204         0.000232      0.000324     -0.000418
     -1.68608      6.83397      7.23640        -0.000302      0.003073     -0.001223
      4.72781      3.95599      3.93809        -0.002537      0.003637      0.002694
     -1.77990      2.22631     13.53174        -0.001504     -0.005112      0.007194
     -1.18208      3.68673     10.63695        -0.006615     -0.003408     -0.003319
      6.04509      0.62955      0.96521         0.001859     -0.005120      0.000390
     -1.49671     10.10585      7.36844        -0.001461      0.000618      0.005199
      4.88351      0.30431      7.43329        -0.000018      0.000454     -0.001036
     -1.03474     10.39267      4.27459        -0.001058      0.002760     -0.008733
     -3.52756      8.49888     13.76568        -0.001231      0.001632     -0.005452
      0.29473     10.58470     11.12501         0.016214      0.000818      0.000263
      1.18149      7.24433      0.80017         0.000217      0.002667      0.001507
 -----------------------------------------------------------------------------------
    total drift:                               -0.001768     -0.001889     -0.002171
```

Step 3:

```
point 1
DAV:  11    -0.190364652003E+04   -0.64346E-06   -0.14954E-06 13425   0.883E-03
   1 F= -.19036465E+04 E0= -.19036465E+04  d E =0.000000E+00
  in kB      -2.47359    -0.87575    -1.13073     3.08058     0.98679     9.65074
  largest force 724.7 meV/Å
point 2
DAV:  11    -0.190375939943E+04    0.38792E-06   -0.11295E-05 26910   0.214E-02
   1 F= -.19037594E+04 E0= -.19037594E+04  d E =0.000000E+00
  in kB      -1.51929    -0.48248     0.16773    -0.15706    -0.23936     4.14137
  largest force 99.3 meV/Å
point 3
DAV:  12    -0.190375065707E+04    0.74226E-06   -0.41925E-06 17145   0.989E-03
   1 F= -.19037507E+04 E0= -.19037507E+04  d E =0.000000E+00
  in kB      -1.59121    -0.55088    -0.44839    -0.69193    -0.34093     3.16818
  largest force 157.2 meV/Å
point 4
DAV:  11    -0.190377323039E+04   -0.45873E-06   -0.23202E-06 14280   0.129E-02
   1 F= -.19037732E+04 E0= -.19037732E+04  d E =0.000000E+00
  in kB      -2.56657    -0.73608    -0.88801     0.18637    -0.28558     4.34913
  largest force 40.0 meV/Å
point 5
DAV:  10    -0.190378012764E+04    0.13413E-06   -0.15886E-06 13440   0.106E-02
   1 F= -.19037801E+04 E0= -.19037801E+04  d E =0.000000E+00
  in kB      -2.09358    -0.89925    -0.71931     0.17584    -0.25958     3.95545
  largest force 42.1 meV/Å
point 6
DAV:  11    -0.190378012770E+04   -0.32582E-06   -0.15911E-06 13470   0.895E-03
   1 F= -.19037801E+04 E0= -.19037801E+04  d E =0.000000E+00
  in kB      -2.08516    -0.89742    -0.72280     0.16906    -0.25616     3.95730
  largest force 39.7 meV/Å
point 7
DAV:  10    -0.190377807960E+04    0.71326E-06   -0.31026E-06 16050   0.150E-02
   1 F= -.19037781E+04 E0= -.19037781E+04  d E =0.000000E+00
  in kB      -2.47953    -0.47480    -0.26296     0.25538    -0.43927     3.54411
  largest force 87.9 meV/Å
point 8
DAV:   9    -0.190378304807E+04    0.18898E-05   -0.14232E-05 30090   0.205E-02
   1 F= -.19037830E+04 E0= -.19037830E+04  d E =0.000000E+00
  in kB      -2.31336    -0.61365    -0.53076     0.20174    -0.23487     3.82616
  largest force 16.9 meV/Å
point 9
DAV:   9    -0.190378539409E+04    0.30197E-06   -0.24996E-06 13770   0.118E-02
   1 F= -.19037854E+04 E0= -.19037854E+04  d E =0.000000E+00
  in kB      -2.39609    -0.63908    -0.43313     0.22463    -0.24966     3.64471
  largest force 18.4 meV/Å
point 10
DAV:   9    -0.190378693289E+04   -0.11566E-05   -0.17462E-06 13455   0.866E-03
   1 F= -.19037869E+04 E0= -.19037869E+04  d E =0.000000E+00
  in kB      -2.36690    -0.50238    -0.46196     0.23960    -0.26937     3.50694
  largest force 18.0 meV/Å
point 11
DAV:  10    -0.190378973844E+04    0.29964E-06   -0.16516E-06 13500   0.114E-02
   1 F= -.19037897E+04 E0= -.19037897E+04  d E =0.000000E+00
  in kB      -2.22711    -0.47769    -0.52095     0.28132    -0.32213     3.24281
  largest force 30.3 meV/Å
point 12
DAV:  10    -0.190379341820E+04    0.55341E-06   -0.93165E-06 24120   0.236E-02
   1 F= -.19037934E+04 E0= -.19037934E+04  d E =0.000000E+00
  in kB      -2.42403    -0.61512    -0.55820     0.26782    -0.41782     2.68476
  largest force 32.9 meV/Å
point 13
DAV:  13    -0.190380186025E+04    0.13446E-07   -0.11584E-06 12765   0.894E-03
   1 F= -.19038019E+04 E0= -.19038019E+04  d E =0.000000E+00
  in kB      -2.65373    -0.64482    -0.67570     0.26824    -0.41571     1.93445
  largest force 58.0 meV/Å
point 14
DAV:  12    -0.190381622634E+04   -0.75014E-06   -0.15656E-06 13860   0.833E-03
   1 F= -.19038162E+04 E0= -.19038162E+04  d E =0.000000E+00
  in kB      -2.41792    -1.01857    -0.86482     0.15761    -0.41674     1.28386
  largest force 74.3 meV/Å
point 15
DAV:  12    -0.190383354087E+04   -0.10852E-05   -0.11992E-06 12915   0.872E-03
   1 F= -.19038335E+04 E0= -.19038335E+04  d E =0.000000E+00
  in kB      -1.68044    -1.64571    -1.44191     0.08174    -0.16806     0.73365
  largest force 67.3 meV/Å
point 16
DAV:  10    -0.190384915774E+04    0.10346E-05   -0.33189E-06 14850   0.165E-02
   1 F= -.19038492E+04 E0= -.19038492E+04  d E =0.000000E+00
  in kB      -1.95132    -0.75200    -0.54103     0.19422    -0.22437     0.49801
  largest force 54.9 meV/Å
point 17
DAV:  11    -0.190384915736E+04   -0.44421E-06   -0.10190E-06 13395   0.881E-03
   1 F= -.19038492E+04 E0= -.19038492E+04  d E =0.000000E+00
  in kB      -1.92426    -0.73442    -0.51820     0.19211    -0.23178     0.49733
  largest force 55.2 meV/Å
point 18
DAV:  12    -0.190386677023E+04    0.13674E-05   -0.21783E-06 14145   0.113E-02
   1 F= -.19038668E+04 E0= -.19038668E+04  d E =0.000000E+00
  in kB      -2.14161    -0.84936    -0.76722     0.34992    -0.47526     0.19457
  largest force 46.1 meV/Å
point 19
DAV:  10    -0.190388201267E+04    0.41259E-06   -0.35507E-06 16230   0.144E-02
   1 F= -.19038820E+04 E0= -.19038820E+04  d E =0.000000E+00
  in kB      -2.42612    -0.45856    -0.87857     0.43495    -0.52046    -0.12020
  largest force 47.7 meV/Å
point 20
DAV:  10    -0.190390145346E+04    0.27497E-06   -0.31098E-06 14895   0.161E-02
   1 F= -.19039015E+04 E0= -.19039015E+04  d E =0.000000E+00
  in kB      -2.28821    -0.41474    -0.95476     0.38604    -0.47262    -0.49126
  largest force 52.9 meV/Å
```

The last point's cell, positions and forces are:

```
  volume of cell :     1368.70
      direct lattice vectors                 reciprocal lattice vectors
     6.512859565 -0.033670663  0.093829695     0.153314172  0.038592200  0.029689475
    -3.284688527 13.027807270  0.027537037     0.000242640  0.076797413  0.010716679
    -2.554670706 -2.238939503 16.102434583    -0.000893784 -0.000356211  0.061911082

 POSITION                                       TOTAL-FORCE (eV/Angst)
 -----------------------------------------------------------------------------------
     -0.64682     10.90549      1.40688        -0.004953     -0.004564     -0.014565
      2.82988      3.40995      0.16679        -0.014177      0.014647      0.014488
      1.18540      4.41699      1.17371         0.004311     -0.004123     -0.027390
      1.01519      9.99747      0.33288         0.003124      0.012772      0.008686
      2.64000     10.86833      1.49099         0.002735     -0.008297     -0.016599
     -0.44289      3.42310      0.12042        -0.000750      0.015559      0.004261
      4.44360      4.53710      1.09739         0.015217      0.000005     -0.014707
     -2.25648      9.82835      0.42326        -0.007696      0.022475      0.027456
     -1.75215     -1.22482     13.77819         0.003817     -0.005380     -0.002569
      1.61575      4.66549     15.10238        -0.006900     -0.000448     -0.000395
     -1.91317      0.23615     10.37658        -0.035979      0.001407     -0.038705
      4.03344      7.49458      2.74486         0.002109      0.005036     -0.002499
     -1.86610      7.18749     10.41059        -0.002729     -0.006974     -0.028792
      0.65453      7.03577      4.38297         0.007302      0.000448     -0.015833
     -1.81624      5.55357     13.46757         0.000715      0.008609      0.023662
      3.47545      0.66470      4.17387         0.017210      0.002963     -0.002849
     -1.46078      3.55033      6.96777         0.009231     -0.016812     -0.008067
      1.93395      6.75016      7.56905         0.016530     -0.012406      0.011194
      1.46187      3.65534      3.91915         0.024968     -0.010425      0.029330
      0.31505      1.84179     13.50989         0.011499      0.010944      0.005090
      0.40624      3.08713     10.52571         0.012120      0.018905      0.008313
      2.72204      0.61517      0.73006        -0.007373     -0.014206      0.006973
      1.94015      9.93465      7.42952         0.014136      0.014954      0.008285
      1.96308      0.28002      7.67016         0.009064      0.010780     -0.013934
      2.23863     10.23589      4.27617         0.006689      0.002740     -0.003899
     -1.26201      9.06241     13.83460        -0.005276     -0.007057     -0.002015
     -4.21003      9.85703     10.82371         0.001395     -0.004227     -0.011049
      1.20487      5.74779     11.86504        -0.015552     -0.023007     -0.027621
      1.82309      3.53292      7.09178         0.018153      0.004087     -0.027140
     -1.36161      6.78473      7.14144        -0.001430      0.024564      0.034842
      4.72767      3.93600      3.84258        -0.016751     -0.019014      0.016610
     -2.92098      2.17239     13.49886        -0.018964     -0.005643      0.002579
     -2.59512      3.63566     10.62363        -0.023035     -0.001827      0.008340
      5.97897      0.60516      1.02331        -0.003283     -0.022657      0.009489
     -1.30967     10.15057      7.36998         0.030308      0.001537      0.011760
     -1.26362      0.35572      7.09070         0.002570      0.028211      0.022056
     -1.02026     10.39345      4.24163         0.004260      0.018100     -0.006923
     -4.53448      8.45644     13.67814        -0.011882     -0.012851     -0.019890
     -0.82196     10.49146     11.09207        -0.040919     -0.018368      0.021551
      1.06690      7.22449      0.77971         0.000186     -0.020457      0.010478
 -----------------------------------------------------------------------------------
    total drift:                                0.003328      0.001448      0.002742
```

The table follows the longest of each kind of bond that the unstrained crystal has, which are the contacts within 1.2 times an atom's nearest distance and under 1 Å longer than the sum of the covalent radii, or else under 1.1 times that sum, counting only a cation's distances to anions. Together, the steps are:

| strain (%) | stress (GPa) | energy (meV/atom) | volume (Å³/atom) | space group | longest P–Po (Å) | longest Tl–Po (Å) |
| --- | --- | --- | --- | --- | --- | --- |
| 0.00 | -0.002 | 0.00 | 34.184 | P1 | 3.031 | 3.836 |
| 5.34 | 0.158 | 0.86 | 34.226 | P1 | 2.975 | 3.909 |
| 10.68 | 0.315 | 3.64 | 34.273 | P1 | 2.935 | 4.045 |
| 16.01 | -0.048 | 4.50 | 34.217 | P1 | 2.989 | 4.765 |

At step 3 the atoms were still moving when the relaxation stopped, with a force of 53 meV/Å, so that row is no relaxed state. In the relaxed steps the other five stresses stay within 0.007 GPa of the unstrained cell's. The first step's rise in stress over its strain is 3.0 GPa, where the elastic tensor, calculated separately, gives 3.2 for a very small one. The work of a step is the mean of stress times volume at its two ends, times its logarithmic strain, summed over the components. Up to step 2 that comes to 3.7 meV per atom, against a rise in energy of 3.6.

The stress was at its highest in the last relaxed step, and the next step did not settle, so that stress, 0.32 GPa at a strain of 10.7%, is only a lower bound on this path's strength.

### All the loads

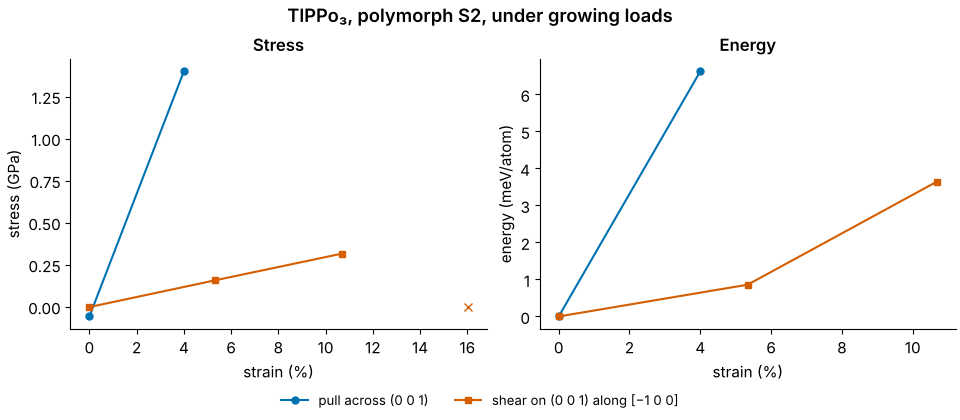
The stress (left) and the energy (right) of polymorph S2 along each load, with the other strains and the atoms relaxed at every step. A curve that ends without a peak gives only a lower bound on its strength. A cross at zero stress marks the strain of a further step, which isn't drawn since its atoms didn't settle.

In the shear on (0 0 1) along [−1 0 0], the atoms were still moving when the last step stopped, with a force of 53 meV/Å. By then one Tl–Po contact had come from 4.69 Å at rest to a bond's 3.85, so the structure may have been changing into another. These strengths are for a perfect crystal at 0 K, with its symmetry kept, and along these loads alone. The weakest direction may be another, and vibrations and flaws would lower them all. Their ranges come from the steps' size alone, and leave out the k-mesh and the functional's error.
